# Thermoelectric transport: KRbAgSn3F9, polymorph F2

The bands are VASP's, in r²SCAN, with a Hubbard U where the polymorph has one.

The nominal charges in KRbAgSn3F9 are K +1, Rb +1, Ag +1, Sn +2 and F -1.

## Thermoelectric transport in KRbAgSn3F9 (F2)

The values are those of one ordering, F2-1, which stands for 43% of the polymorph at 300 K. The other orderings are left out, and so is the scattering by disorder. The bands, and any rates of scattering, are those of the calculation of the carriers.

### From the bands alone

The Seebeck coefficient S is the mean entropy that a carrier takes with it, over its charge. It depends on how the time between collisions changes with energy, and not on its size, so with few carriers, all of one kind, the bands nearly settle it. Rigid bands are filled to each doping. Two simple models show how much it hangs on the scattering: one time for all carriers, and a rate in proportion to the density of states, as sound waves give. σ/τ is the conductivity for each second of that one time. A mean S is tr(σS)/tr σ, in which each direction counts by its conductivity, so off-diagonal terms can put it outside the three entries shown. The second model's rate can turn the sign of S, which is that model's doing and no prediction. Where heat excites about as many carriers as the doping gives, electrons and holes cancel in S, which then hangs on the gap and on the ratio of their times.

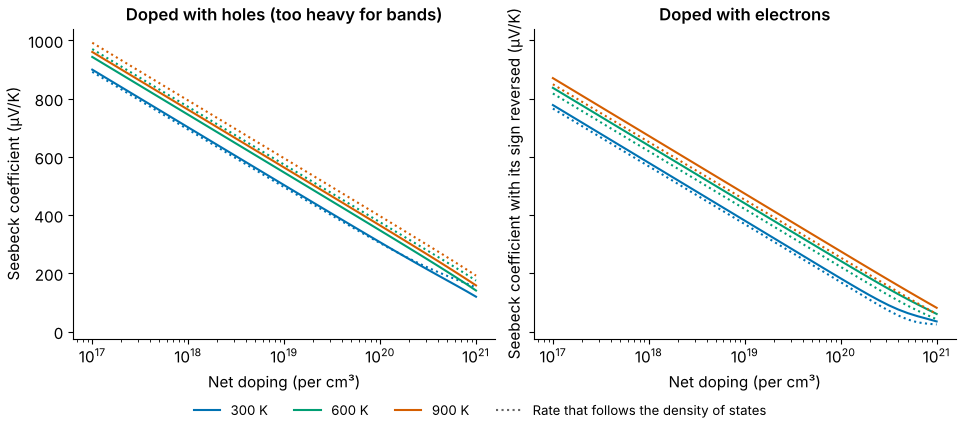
The Seebeck coefficient of KRbAgSn3F9 (F2) from its bands alone, for grains side by side. Solid lines give every carrier the same time between collisions, and dotted ones a rate of scattering in proportion to the density of states. Where the carriers are too heavy for bands, the values are only formal.

With holes, which are too heavy for band transport, so that these are formal values, BoltzTraP2's sums give the following, with S in μV/K:

| T (K) | Net doping per cm³ | Fermi level into the band (eV) | S xx | S yy | S zz | Mean S | Mean S in the second model | σ/τ (S/(m s)) |
| --- | --- | --- | --- | --- | --- | --- | --- | --- |
| 300 | 10¹⁷ | −0.217 | +876 | +891 | +971 | +900 | +892 | 7.34×10¹⁴ |
| 300 | 3×10¹⁷ | −0.188 | +781 | +797 | +877 | +805 | +798 | 2.20×10¹⁵ |
| 300 | 10¹⁸ | −0.157 | +678 | +693 | +773 | +701 | +694 | 7.34×10¹⁵ |
| 300 | 3×10¹⁸ | −0.129 | +583 | +598 | +678 | +607 | +599 | 2.20×10¹⁶ |
| 300 | 10¹⁹ | −0.097 | +479 | +494 | +574 | +503 | +496 | 7.32×10¹⁶ |
| 300 | 3×10¹⁹ | −0.069 | +385 | +399 | +479 | +409 | +403 | 2.19×10¹⁷ |
| 300 | 10²⁰ | −0.036 | +283 | +293 | +374 | +307 | +304 | 7.17×10¹⁷ |
| 300 | 3×10²⁰ | −0.003 | +193 | +193 | +274 | +216 | +223 | 2.07×10¹⁸ |
| 300 | 10²¹ | +0.045 | +103 | +61 | +150 | +120 | +152 | 6.41×10¹⁸ |
| 600 | 10¹⁷ | −0.475 | +926 | +897 | +972 | +943 | +970 | 6.19×10¹⁴ |
| 600 | 3×10¹⁷ | −0.419 | +832 | +803 | +878 | +849 | +876 | 1.86×10¹⁵ |
| 600 | 10¹⁸ | −0.356 | +728 | +699 | +774 | +745 | +772 | 6.19×10¹⁵ |
| 600 | 3×10¹⁸ | −0.299 | +633 | +604 | +679 | +650 | +677 | 1.86×10¹⁶ |
| 600 | 10¹⁹ | −0.237 | +530 | +500 | +575 | +546 | +574 | 6.19×10¹⁶ |
| 600 | 3×10¹⁹ | −0.180 | +435 | +405 | +480 | +452 | +479 | 1.85×10¹⁷ |
| 600 | 10²⁰ | −0.116 | +331 | +300 | +375 | +347 | +376 | 6.14×10¹⁷ |
| 600 | 3×10²⁰ | −0.054 | +235 | +200 | +277 | +251 | +281 | 1.81×10¹⁸ |
| 600 | 10²¹ | +0.027 | +127 | +75 | +159 | +141 | +175 | 5.71×10¹⁸ |
| 900 | 10¹⁷ | −0.742 | +945 | +905 | +980 | +960 | +992 | 5.54×10¹⁴ |
| 900 | 3×10¹⁷ | −0.657 | +851 | +811 | +886 | +866 | +897 | 1.66×10¹⁵ |
| 900 | 10¹⁸ | −0.564 | +747 | +707 | +782 | +762 | +794 | 5.54×10¹⁵ |
| 900 | 3×10¹⁸ | −0.478 | +652 | +612 | +687 | +667 | +699 | 1.66×10¹⁶ |
| 900 | 10¹⁹ | −0.385 | +548 | +508 | +583 | +563 | +595 | 5.54×10¹⁶ |
| 900 | 3×10¹⁹ | −0.299 | +454 | +413 | +488 | +469 | +500 | 1.66×10¹⁷ |
| 900 | 10²⁰ | −0.204 | +349 | +308 | +384 | +364 | +396 | 5.50×10¹⁷ |
| 900 | 3×10²⁰ | −0.113 | +253 | +209 | +287 | +268 | +301 | 1.63×10¹⁸ |
| 900 | 10²¹ | +0.003 | +144 | +89 | +174 | +159 | +192 | 5.14×10¹⁸ |

With four different tenths of the k-points left out of the fit, the mean S at 300 K and 10¹⁹ holes per cm³ is +500.1, +502.3, +501.8 and +502.4.

With electrons, BoltzTraP2's sums give the following, with S in μV/K:

| T (K) | Net doping per cm³ | Fermi level into the band (eV) | S xx | S yy | S zz | Mean S | Mean S in the second model | σ/τ (S/(m s)) |
| --- | --- | --- | --- | --- | --- | --- | --- | --- |
| 300 | 10¹⁷ | −0.184 | −777 | −838 | −776 | −778 | −766 | 2.10×10¹⁵ |
| 300 | 3×10¹⁷ | −0.155 | −683 | −744 | −681 | −683 | −671 | 6.30×10¹⁵ |
| 300 | 10¹⁸ | −0.124 | −579 | −640 | −578 | −580 | −568 | 2.10×10¹⁶ |
| 300 | 3×10¹⁸ | −0.096 | −484 | −545 | −483 | −485 | −473 | 6.30×10¹⁶ |
| 300 | 10¹⁹ | −0.064 | −380 | −442 | −379 | −381 | −369 | 2.10×10¹⁷ |
| 300 | 3×10¹⁹ | −0.033 | −286 | −349 | −283 | −286 | −274 | 6.25×10¹⁷ |
| 300 | 10²⁰ | +0.005 | −182 | −252 | −176 | −183 | −170 | 2.03×10¹⁸ |
| 300 | 3×10²⁰ | +0.057 | −92 | −178 | −81 | −94 | −76 | 5.54×10¹⁸ |
| 300 | 10²¹ | +0.169 | −30 | −58 | −45 | −35 | −24 | 1.36×10¹⁹ |
| 600 | 10¹⁷ | −0.408 | −834 | −909 | −832 | −837 | −818 | 1.76×10¹⁵ |
| 600 | 3×10¹⁷ | −0.351 | −739 | −814 | −738 | −742 | −723 | 5.29×10¹⁵ |
| 600 | 10¹⁸ | −0.289 | −636 | −711 | −634 | −639 | −619 | 1.76×10¹⁶ |
| 600 | 3×10¹⁸ | −0.232 | −541 | −616 | −539 | −544 | −525 | 5.28×10¹⁶ |
| 600 | 10¹⁹ | −0.169 | −437 | −512 | −435 | −440 | −421 | 1.76×10¹⁷ |
| 600 | 3×10¹⁹ | −0.110 | −343 | −417 | −341 | −346 | −326 | 5.24×10¹⁷ |
| 600 | 10²⁰ | −0.042 | −239 | −312 | −238 | −243 | −222 | 1.70×10¹⁸ |
| 600 | 3×10²⁰ | +0.033 | −147 | −211 | −149 | −151 | −129 | 4.75×10¹⁸ |
| 600 | 10²¹ | +0.161 | −57 | −76 | −71 | −61 | −42 | 1.23×10¹⁹ |
| 900 | 10¹⁷ | −0.650 | −866 | −915 | −877 | −871 | −849 | 1.48×10¹⁵ |
| 900 | 3×10¹⁷ | −0.565 | −772 | −820 | −782 | −776 | −755 | 4.44×10¹⁵ |
| 900 | 10¹⁸ | −0.471 | −668 | −716 | −678 | −672 | −651 | 1.48×10¹⁶ |
| 900 | 3×10¹⁸ | −0.386 | −573 | −622 | −583 | −577 | −556 | 4.43×10¹⁶ |
| 900 | 10¹⁹ | −0.292 | −469 | −518 | −480 | −474 | −453 | 1.47×10¹⁷ |
| 900 | 3×10¹⁹ | −0.205 | −375 | −422 | −386 | −379 | −358 | 4.40×10¹⁷ |
| 900 | 10²⁰ | −0.106 | −271 | −316 | −283 | −276 | −254 | 1.43×10¹⁸ |
| 900 | 3×10²⁰ | −0.005 | −177 | −215 | −193 | −182 | −160 | 4.04×10¹⁸ |
| 900 | 10²¹ | +0.143 | −76 | −88 | −110 | −82 | −60 | 1.07×10¹⁹ |

With four different tenths of the k-points left out of the fit, the mean S at 300 K and 10¹⁹ electrons per cm³ is −380.7, −380.8, −380.6 and −380.3.

### Limits

The error bar on a Seebeck coefficient from the bands alone is its largest change when a tenth of the k-points is left out of the fit. That covers the sampling alone, and not the functional or the model. Along [0 0 1] and (0.00, 0.97, 0.25) the electrons' mass is over 3, so their motion that way would be by hopping, and band transport's values along it aren't to be believed. Spin–orbit coupling is left out of F2-1, though heavy elements make up much of a band edge in the run that relaxed the cell, so that side's mass is uncertain. No power factor is given for holes. The holes' conductivity mass is over 3 electron masses, so they would go only about an atomic spacing between collisions, and band transport doesn't describe them. No power factor is given for electrons. It would need the static permittivity and the elastic constants of this cell from DFT. The holes are so heavy that they may hop, and the Seebeck coefficient of a band then doesn't apply. The bands are taken as rigid, and as they are at 0 K. Whether the crystal can be doped so far, or survives these temperatures, isn't decided here.
